# The vibrations of Ge2Bi3Sb3F32

The nominal charges in Ge2Bi3Sb3F32 are Ge +4, Bi +3, Sb +5 and F -1. These are the harmonic vibrations of its low states, in a learned interatomic potential.

## S1, at 0.0 meV/atom

Harmonic phonons, in a supercell of 80 atoms: the mean frequency is 8.98 THz and the highest 22.79 THz.
This small supercell only interpolates most wave vectors, so imaginary modes in it are weak evidence of instability. They came out at q = (0, 0.5, 0.5), 2.15i THz (its cell is too large to follow); q = (0, 0.5, 0), 1.97i THz (its cell is too large to follow); q = (0.5, 0, 0), 1.73i THz (its cell is too large to follow); q = (0.5, 0, 0.5), 1.72i THz (its cell is too large to follow).
On the mesh, 2.2% of the modes came out below 0.3i THz. Imaginary modes count as real in what follows.
The zero-point energy is 56.0 meV/atom. The vibrational free energy is 14.1 meV/atom at 300 K and -238.2 at 900 K, with entropies of 3.15 and 6.16 k per atom.

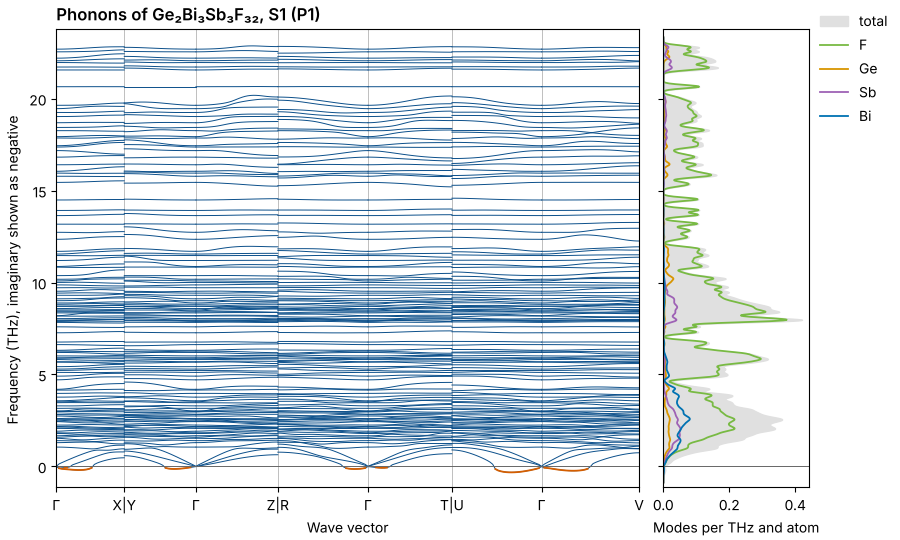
The phonon dispersion of S1, the lowest state, and its density of states by element, from finite displacements in a supercell of 640 atoms in the learned potential, with no splitting of longitudinal and transverse optical modes at Γ. A branch dips to 0.33i THz, but only where it is interpolated: at the wave vectors that the supercell holds, none is imaginary. The search's smaller supercell had given 2.15i THz at q = (0, 0.5, 0.5), which this one doesn't bear out. The top tenth of the frequency range, which ends near 22.9 THz, is 83% F by kinetic energy, and the lowest 15% of the modes are 55% F, 21% Bi and 17% Sb.

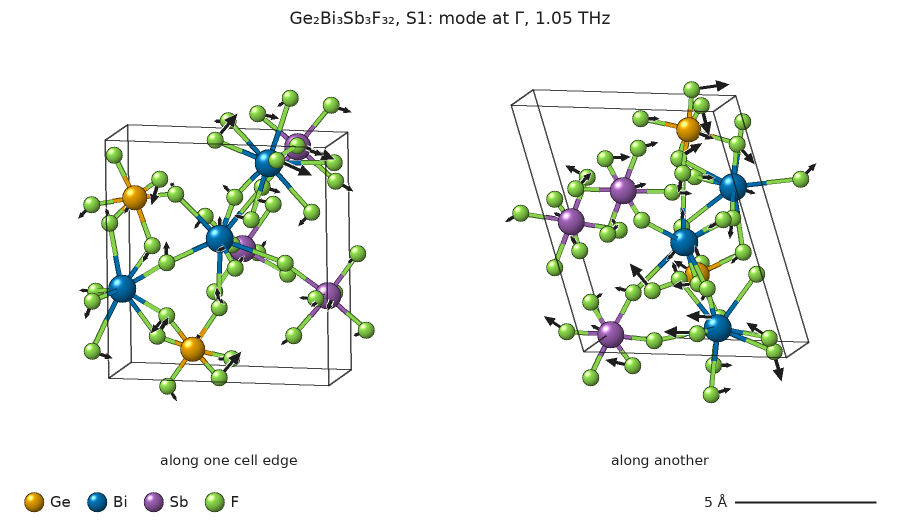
The lowest optical mode at Γ, in S1: 1.05 THz (35 cm⁻¹). By kinetic energy it is 55% F, 16% Bi, 15% Ge and 14% Sb. The arrows give the atoms' displacements, much enlarged and seen along two edges of the cell. Those under 15% of the largest are left out.

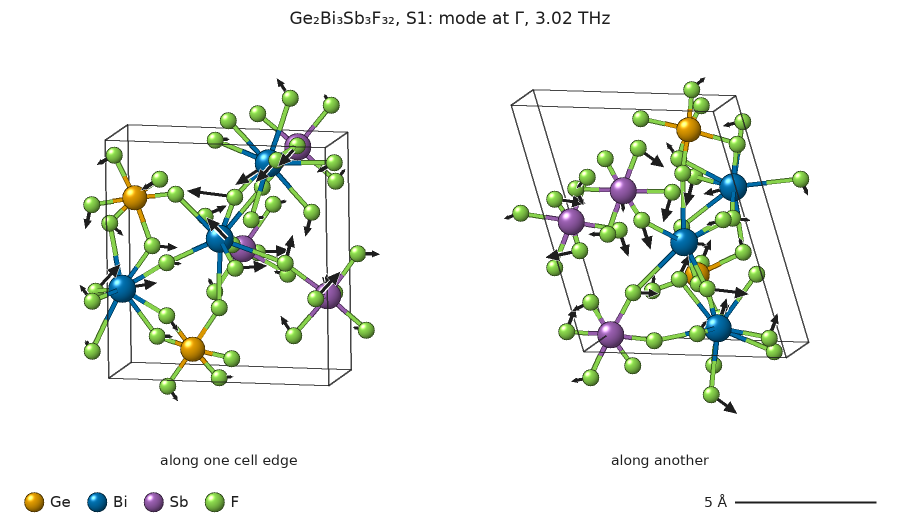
The mode at Γ in which Bi carries most of the motion, in S1: 3.02 THz (101 cm⁻¹). By kinetic energy it is 56% Bi and 41% F. The arrows give the atoms' displacements, much enlarged and seen along two edges of the cell. Those under 15% of the largest are left out.

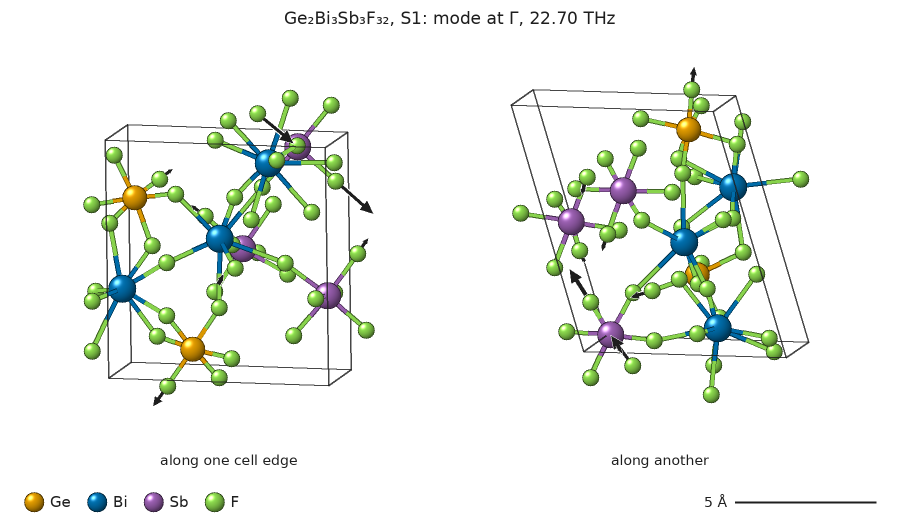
The highest mode at Γ, in S1: 22.70 THz (757 cm⁻¹). By kinetic energy it is 78% F and 19% Sb. The arrows give the atoms' displacements, much enlarged and seen along two edges of the cell. Those under 15% of the largest are left out.

## S2, at +0.2 meV/atom

Harmonic phonons, in a supercell of 80 atoms: the mean frequency is 8.97 THz and the highest 23.27 THz.
This small supercell only interpolates most wave vectors, so imaginary modes in it are weak evidence of instability. They came out at q = (0, 0.5, 0.5), 2.12i THz (its cell is too large to follow); q = (0, 0.5, 0), 1.94i THz (its cell is too large to follow); q = (0.5, 0, 0.5), 1.89i THz (its cell is too large to follow); q = (0.5, 0, 0), 1.80i THz (its cell is too large to follow).
On the mesh, 2.6% of the modes came out below 0.3i THz. Imaginary modes count as real in what follows.
The zero-point energy is 56.0 meV/atom. The vibrational free energy is 13.9 meV/atom at 300 K and -238.9 at 900 K, with entropies of 3.16 and 6.17 k per atom.

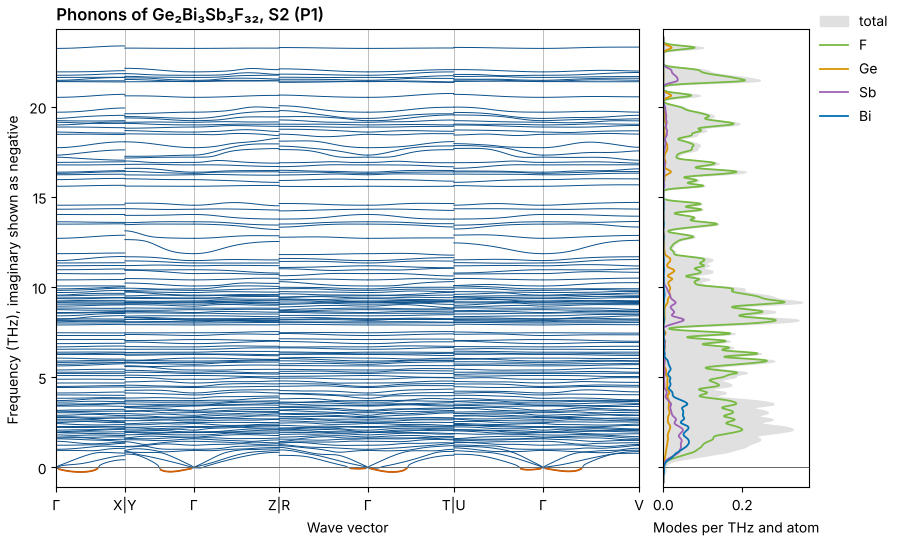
The phonon dispersion of S2, at +0.2 meV/atom, and its density of states by element, from finite displacements in a supercell of 640 atoms in the learned potential, with no splitting of longitudinal and transverse optical modes at Γ. A branch dips to 0.26i THz, but only where it is interpolated: at the wave vectors that the supercell holds, none is imaginary. The search's smaller supercell had given 2.12i THz at q = (0, 0.5, 0.5), which this one doesn't bear out. The top tenth of the frequency range, which ends near 23.4 THz, is 83% F by kinetic energy, and the lowest 15% of the modes are 54% F, 23% Bi and 18% Sb.

## S3, at +2.1 meV/atom

Harmonic phonons, in a supercell of 80 atoms: the mean frequency is 8.96 THz and the highest 23.09 THz.
This small supercell only interpolates most wave vectors, so imaginary modes in it are weak evidence of instability. They came out at q = (0.5, 0, 0.5), 2.21i THz (its cell is too large to follow); q = (0, 0.5, 0.5), 2.11i THz (its cell is too large to follow); q = (0, 0.5, 0), 2.01i THz (its cell is too large to follow); q = (0.5, 0, 0), 1.70i THz (its cell is too large to follow).
On the mesh, 2.9% of the modes came out below 0.3i THz. Imaginary modes count as real in what follows.
The zero-point energy is 56.0 meV/atom. The vibrational free energy is 14.7 meV/atom at 300 K and -236.4 at 900 K, with entropies of 3.12 and 6.13 k per atom.

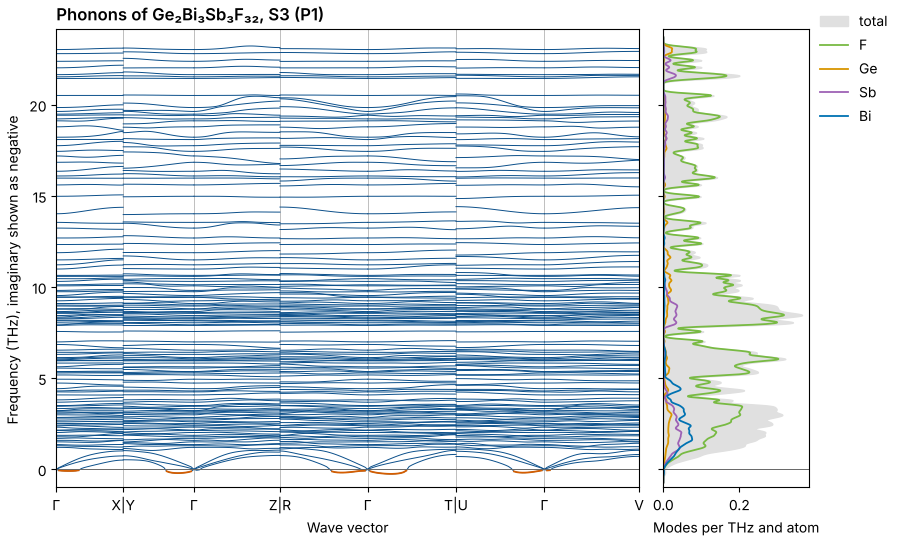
The phonon dispersion of S3, at +2.1 meV/atom, and its density of states by element, from finite displacements in a supercell of 640 atoms in the learned potential, with no splitting of longitudinal and transverse optical modes at Γ. A branch dips to 0.25i THz, but only where it is interpolated: at the wave vectors that the supercell holds, none is imaginary. The search's smaller supercell had given 2.21i THz at q = (0.5, 0, 0.5), which this one doesn't bear out. The top tenth of the frequency range, which ends near 23.2 THz, is 81% F by kinetic energy, and the lowest 15% of the modes are 51% F, 27% Bi and 18% Sb.
